# The orderings of Fe5Ni4O2F14 on framework F2

The nominal charges in Fe5Ni4O2F14 are Fe +2, Ni +2, O -2 and F -1. This lists ways in which its elements can be arranged on one framework, each relaxed, atoms and cell together. These energies come from a learned interatomic potential, not from DFT, and are for static structures at zero pressure.

Framework F2 was taken from state S491. In its cell of 50 atoms, O and F share sites and Fe and Ni share sites, which gives 1573537680 arrangements. With the shared sites taken as alike it has space group P-1, and 4 symmetry operations map the cell on itself. 1861 distinct ones were relaxed. A lattice cluster expansion proposed most of them, by importance sampling, but every energy is the potential's own. In 79 the atoms left the framework as they relaxed.

The mean cell, in Å and degrees: a 6.712, b 9.336, c 9.996, α 109.7, β 103.6, γ 87.1
Every site is shared.
The shared sites:
1 0.203 0.992 0.514
2 0.915 0.400 0.275
3 0.432 0.679 0.266
4 0.911 0.864 0.025
5 0.069 0.821 0.732
6 0.530 0.658 0.620
7 0.597 0.639 0.982
8 0.929 0.512 0.146
9 0.577 0.984 0.856
10 0.968 0.841 0.380
11 0.499 0.996 0.499
12 0.299 0.505 0.486
13 0.544 0.547 0.768
14 0.785 0.818 0.787
15 0.408 0.138 0.985
16 0.956 0.955 0.236
17 0.137 0.674 0.270
18 0.093 0.365 0.011
19 0.526 0.771 0.481
20 0.975 0.726 0.516
21 0.583 0.101 0.725
22 0.166 0.908 0.975
23 0.714 0.681 0.211
24 0.336 0.594 0.025
25 0.364 0.827 0.730
26 0.701 0.491 0.513
27 0.414 0.898 0.274
28 0.932 0.180 0.267
29 0.404 0.363 0.020
30 0.569 0.321 0.733
31 0.030 0.155 0.619
32 0.093 0.139 0.980
33 0.424 0.013 0.146
34 0.074 0.490 0.855
35 0.465 0.342 0.379
36 0.001 0.498 0.498
37 0.795 0.005 0.487
38 0.043 0.049 0.767
39 0.287 0.321 0.789
40 0.906 0.635 0.988
41 0.457 0.452 0.232
42 0.632 0.176 0.270
43 0.594 0.865 0.015
44 0.025 0.274 0.486
45 0.474 0.226 0.517
46 0.084 0.599 0.723
47 0.663 0.405 0.974
48 0.219 0.184 0.213
49 0.834 0.096 0.025
50 0.864 0.327 0.731

Each line gives the elements on the shared sites in that order, the space group before relaxing if it isn't P1, the number of arrangements that symmetry makes the same as this one, the relaxed volume in Å³/atom, and the energy in meV per atom above the lowest state of Fe5Ni4O2F14 that the search found. These are the 100 lowest of the 1861, in no order.

F F Ni Ni Ni Fe Ni Fe Fe Fe Fe F F F O F F F F F F F F O F F F Ni Fe Ni Fe Ni Fe Fe Ni Fe F F F F F F F F F F O F O F, ×4, 11.40, +16.1
F F Fe Ni Ni Fe Ni Ni Ni Fe Fe F F F F F F F F F F O F O F F F Ni Ni Fe Fe Ni Fe Fe Fe Fe F F F F F F F F F F O F O F, ×4, 11.45, +17.2
F F Ni Fe Ni Ni Fe Fe Fe Fe Fe F F F F F F O F F F O F O F F F Ni Ni Ni Fe Fe Fe Ni Ni Fe F F F F F F O F F F F F F F, ×4, 11.33, +15.9
F F Ni Ni Ni Fe Ni Fe Ni Fe Fe F F F F F F O F F F F F F F F F Ni Fe Ni Fe Ni Fe Fe Fe Fe F F F F F F O F F F O F O F, ×4, 11.35, +17.3
F F Ni Ni Ni Fe Fe Fe Ni Fe Fe F F F F F F F F F F O F O F F F Ni Ni Ni Fe Ni Fe Fe Fe Fe F F F F F F O F F F O F F F, ×4, 11.40, +14.9
F F Ni Ni Ni Fe Ni Fe Fe Fe Fe F F F O F F F F F F F F O F F F Ni Fe Ni Fe Ni Fe Fe Fe Ni F F F F F F F F F F O F O F, ×4, 11.40, +16.5
F F Fe Fe Ni Fe Ni Fe Fe Fe Ni F F F F F F F F F F O F O F F F Ni Ni Ni Fe Ni Fe Fe Ni Fe F F F F F F F F F F O F O F, ×4, 11.44, +15.8
F F Ni Fe Fe Ni Fe Fe Fe Fe Fe F F F F F F F F F F O F O F F F Fe Ni Ni Fe Ni Ni Fe Ni Ni F F F O F F O F F F F F F F, ×4, 11.32, +17.5
F F Fe Ni Ni Fe Ni Fe Fe Fe Fe F F F F F F F F F F O F O F F F Ni Ni Ni Fe Ni Fe Fe Fe Ni F F F F F F O F F F O F F F, ×4, 11.42, +16.9
F F Fe Ni Ni Fe Ni Fe Fe Fe Fe F F F F F F F F F F O F O F F F Ni Ni Ni Fe Ni Fe Ni Fe Fe F F F F F F O F F F O F F F, ×4, 11.41, +17.6
F F Ni Ni Ni Fe Fe Fe Fe Ni Fe F F F F F F F F F F O F O F F F Ni Fe Ni Fe Ni Fe Fe Fe Ni F F F F F F F F F F O F O F, ×4, 11.41, +18.0
F F Ni Ni Ni Fe Ni Fe Fe Fe Fe F F F F F F O F F F O F F F F F Fe Ni Ni Fe Ni Fe Fe Ni Fe F F F F F F F F F F O F O F, ×4, 11.42, +16.7
F F Ni Ni Ni Ni Ni Fe Fe Fe Fe F F F F F F O F F F O F F F F F Ni Ni Fe Fe Ni Fe Fe Fe Fe F F F F F F F F F F O F O F, ×4, 11.41, +17.6
F F Fe Ni Ni Fe Ni Fe Fe Fe Fe F F F O F F F F F F F F O F F F Ni Ni Ni Fe Ni Fe Fe Ni Fe F F F F F F F F F F O F O F, ×4, 11.43, +16.5
F F Fe Ni Ni Fe Ni Fe Ni Fe Ni F F F F F F O F F F F F F F F F Ni Fe Ni Ni Fe Fe Fe Fe Fe F F F F F F O F F F O F O F, ×4, 11.33, +15.9
F F Fe Ni Ni Fe Ni Ni Fe Fe Fe F F F F F F F F F F O F O F F F Ni Ni Ni Fe Ni Fe Fe Fe Fe F F F F F F F F F F O F O F, ×4, 11.46, +13.3
F F Ni Fe Ni Fe Fe Fe Fe Fe Ni F F F F F F O F F F O F O F F F Ni Ni Ni Fe Fe Fe Fe Ni Ni F F F F F F O F F F F F F F, ×4, 11.33, +18.3
F F Ni Ni Ni Ni Ni Fe Fe Fe Fe F F F F F F F F F F O F O F F F Ni Ni Ni Fe Fe Fe Fe Fe Fe F F F F F F F F F F O F O F, ×4, 11.44, +13.6
F F Ni Ni Ni Fe Ni Fe Fe Fe Fe F F F O F F F F F F O F O F F F Ni Fe Ni Fe Ni Ni Fe Fe Fe F F F F F F F F F F O F F F, ×4, 11.41, +18.3
F F Ni Fe Ni Fe Ni Ni Fe Fe Fe F F F F F F F F F F O F O F F F Fe Ni Ni Fe Ni Fe Fe Fe Ni F F F O F F F F F F F F O F, ×4, 11.40, +16.4
F F Fe Ni Ni Ni Ni Ni Fe Fe Fe F F F F F F F F F F O F O F F F Fe Ni Fe Fe Ni Fe Fe Ni Fe F F F F F F F F F F O F O F, ×4, 11.46, +17.9
F F Ni Ni Ni Fe Ni Fe Ni Fe Ni F F F F F F O F F F F F F F F F Fe Fe Ni Fe Fe Fe Fe Ni Fe F F F F F F O F F F O F O F, ×4, 11.34, +17.8
F F Ni Ni Ni Fe Fe Fe Ni Fe Fe F F F F F F O F F F O F F F F F Ni Fe Ni Ni Fe Fe Fe Ni Fe F F F F F F O F F F O F F F, ×4, 11.32, +17.7
F F Ni Ni Ni Fe Ni Fe Ni Fe Ni F F F F F F O F F F F F F F F F Ni Fe Fe Fe Fe Fe Fe Ni Fe F F F F F F O F F F O F O F, ×4, 11.34, +17.7
F F Fe Ni Ni Fe Fe Fe Fe Fe Fe F F F F F F F F F F O F O F F F Ni Ni Ni Ni Ni Fe Fe Ni Fe F F F F F F O F F F O F F F, ×4, 11.39, +18.4
F F Ni Ni Ni Fe Ni Fe Fe Fe Fe F F F F F F F F F F O F O F F F Ni Ni Ni Fe Ni Fe Fe Fe Fe F F F F F F F F F F O F O F, P-1, ×1, 11.47, +8.7
F F Ni Ni Fe Fe Ni Fe Fe Fe Fe F F F F F F F F F F O F O F F F Ni Ni Ni Ni Ni Fe Fe Fe Fe F F F F F F F F F F O F O F, ×4, 11.46, +11.3
F F Fe Ni Ni Fe Fe Fe Fe Fe Ni F F F F F F F F F F O F O F F F Ni Ni Ni Fe Ni Fe Fe Ni Fe F F F F F F F F F F O F O F, ×4, 11.44, +15.7
F F Fe Ni Ni Fe Ni Fe Ni Fe Fe F F F O F F F F F F F F O F F F Ni Ni Ni Fe Fe Fe Fe Ni Fe F F F F F F F F F F O F O F, ×4, 11.39, +17.8
F F Ni Fe Ni Fe Ni Fe Fe Fe Ni F F F F F F F F F F O F O F F F Ni Ni Ni Fe Ni Fe Fe Fe Fe F F F F F F O F F F O F F F, ×4, 11.40, +15.4
F F Ni Fe Ni Fe Ni Ni Fe Fe Fe F F F F F F F F F F O F O F F F Ni Ni Ni Fe Ni Fe Fe Fe Fe F F F F F F F F F F O F O F, ×4, 11.43, +15.3
F F Ni Ni Ni Fe Ni Fe Fe Ni Fe F F F O F F F F F F F F O F F F Ni Fe Fe Fe Ni Fe Fe Fe Ni F F F F F F F F F F O F O F, ×4, 11.39, +18.1
F F Ni Ni Ni Fe Ni Ni Ni Fe Fe F F F F F F O F F F F F F F F F Ni Fe Fe Ni Fe Fe Fe Fe Fe F F F F F F O F F F O F O F, ×4, 11.33, +16.5
F F Ni Ni Ni Fe Ni Ni Fe Fe Fe F F F F F F O F F F F F F F F F Ni Fe Fe Ni Fe Fe Fe Ni Fe F F F F F F O F F F O F O F, ×4, 11.34, +18.5
F F Ni Ni Ni Fe Ni Fe Fe Fe Fe F F F O F F F F F F F F F F F F Ni Ni Ni Fe Fe Fe Fe Ni Fe F F F O F F F F F F O F O F, ×4, 11.36, +18.4
F F Ni Ni Fe Fe Ni Fe Fe Fe Fe F F F F F F O F F F F F F F F F Ni Fe Ni Ni Fe Fe Fe Ni Ni F F F F F F O F F F O F O F, ×4, 11.34, +17.9
F F Ni Ni Fe Fe Ni Fe Ni Fe Ni F F F F F F O F F F F F F F F F Ni Fe Fe Ni Fe Fe Ni Fe Fe F F F F F F O F F F O F O F, ×4, 11.34, +18.6
F F Ni Ni Ni Fe Ni Fe Ni Fe Fe F F F F F F O F F F F F F F F F Ni Fe Ni Fe Fe Fe Fe Ni Fe F F F F F F O F F F O F O F, ×4, 11.34, +15.7
F F Ni Ni Ni Ni Ni Fe Fe Fe Fe F F F F F F F F F F O F O F F F Fe Ni Ni Fe Ni Fe Fe Fe Fe F F F F F F F F F F O F O F, ×4, 11.46, +11.2
F F Fe Fe Ni Fe Ni Fe Fe Ni Fe F F F F F F F F F F O F O F F F Ni Ni Fe Fe Ni Fe Fe Ni Ni F F F F F F F F F F O F O F, ×4, 11.43, +17.8
F F Ni Fe Ni Fe Fe Fe Ni Fe Fe F F F F F F F F F F O F O F F F Ni Ni Ni Fe Ni Fe Fe Ni Fe F F F O F F F F F F F F O F, ×4, 11.36, +18.2
F F Ni Ni Ni Ni Ni Fe Fe Fe Fe F F F F F F O F F F O F F F F F Fe Ni Ni Fe Fe Fe Ni Fe Fe F F F F F F F F F F O F O F, ×4, 11.39, +16.3
F F Ni Ni Ni Fe Ni Fe Fe Fe Ni F F F F F F F F F F O F O F F F Ni Ni Fe Fe Ni Fe Fe Fe Fe F F F F F F F F F F O F O F, ×4, 11.46, +11.0
F F Ni Fe Ni Fe Fe Fe Fe Fe Fe F F F F F F O F F F O F O F F F Ni Ni Ni Fe Ni Fe Ni Ni Fe F F F F F F O F F F F F F F, ×4, 11.34, +15.6
F F Ni Ni Ni Ni Ni Ni Fe Fe Ni F F F O F F O F F F F F F F F F Fe Fe Fe Fe Fe Ni Fe Fe Fe F F F F F F F F F F O F O F, ×4, 11.31, +18.1
F F Ni Fe Ni Fe Ni Fe Ni Fe Fe F F F F F F F F F F O F O F F F Ni Ni Ni Fe Ni Fe Fe Fe Fe F F F F F F F F F F O F O F, ×4, 11.44, +16.3
F F Ni Fe Ni Ni Fe Ni Ni Fe Fe F F F F F F O F F F O F O F F F Fe Ni Ni Fe Ni Fe Fe Fe Fe F F F F F F O F F F F F F F, ×4, 11.34, +18.2
F F Ni Fe Ni Fe Fe Fe Fe Fe Fe F F F O F F F F F F O F O F F F Ni Fe Fe Ni Ni Fe Ni Ni Ni F F F F F F O F F F F F F F, ×4, 11.30, +18.5, left the framework
F F Ni Ni Ni Fe Ni Fe Fe Fe Ni F F F O F F F F F F F F O F F F Fe Ni Ni Fe Ni Fe Fe Fe Fe F F F F F F F F F F O F O F, ×4, 11.42, +18.1
F F Ni Ni Ni Fe Fe Fe Fe Ni Fe F F F F F F F F F F O F O F F F Ni Ni Ni Fe Ni Fe Fe Fe Fe F F F F F F F F F F O F O F, ×4, 11.44, +13.5
F F Ni Ni Ni Fe Ni Fe Ni Fe Ni F F F F F F O F F F F F F F F F Ni Fe Fe Ni Fe Fe Fe Fe Fe F F F F F F O F F F O F O F, ×4, 11.34, +16.6
F F Ni Ni Fe Fe Fe Fe Fe Fe Fe F F F F F F F F F F O F O F F F Ni Ni Fe Ni Ni Fe Fe Ni Ni F F F O F F F F F F F F O F, ×4, 11.38, +18.5
F F Ni Ni Ni Fe Ni Ni Fe Fe Fe F F F F F F O F F F F F F F F F Ni Fe Ni Fe Fe Fe Fe Ni Fe F F F F F F O F F F O F O F, ×4, 11.33, +17.5
F F Ni Ni Fe Ni Ni Fe Fe Fe Fe F F F F F F F F F F O F O F F F Ni Ni Ni Fe Ni Fe Fe Fe Fe F F F F F F F F F F O F O F, ×4, 11.46, +11.3
F F Ni Fe Ni Ni Ni Fe Fe Fe Fe F F F F F F O F F F O F F F F F Ni Fe Fe Fe Ni Fe Fe Ni Ni F F F F F F O F F F O F F F, ×4, 11.33, +18.6
F F Ni Ni Ni Fe Ni Ni Fe Fe Fe F F F F F F F F F F O F O F F F Ni Ni Fe Fe Ni Fe Fe Fe Fe F F F F F F F F F F O F O F, ×4, 11.46, +13.0
F F Fe Fe Ni Ni Ni Ni Fe Fe Ni F F F O F F F F F F F F F F F F Ni Fe Fe Ni Fe Fe Fe Ni Fe F F F O F F F F F F O F O F, ×4, 11.33, +18.5
F F Fe Ni Ni Fe Ni Fe Fe Fe Fe F F F F F F F F F F O F O F F F Ni Ni Ni Fe Ni Ni Fe Fe Fe F F F F F F F F F F O F O F, ×4, 11.46, +13.1
F F Ni Ni Ni Fe Ni Fe Ni Fe Fe F F F F F F O F F F O F F F F F Ni Fe Ni Fe Ni Fe Fe Fe Fe F F F F F F F F F F O F O F, ×4, 11.39, +15.7
F F Ni Fe Ni Fe Ni Fe Fe Fe Fe F F F F F F F F F F O F O F F F Ni Ni Ni Fe Ni Fe Ni Fe Fe F F F F F F F F F F O F O F, ×4, 11.44, +15.2
F F Ni Ni Fe Ni Ni Fe Fe Fe Fe F F F F F F F F F F O F O F F F Ni Ni Fe Fe Ni Fe Fe Ni Fe F F F F F F F F F F O F O F, ×4, 11.46, +14.2
F F Ni Ni Ni Fe Ni Fe Fe Fe Fe F F F F F F O F F F F F F F F F Ni Fe Ni Ni Fe Fe Fe Fe Ni F F F F F F O F F F O F O F, ×4, 11.34, +17.2
F F Ni Ni Ni Fe Ni Fe Fe Fe Ni F F F F F F F F F F O F O F F F Ni Ni Fe Fe Ni Fe Fe Fe Fe F F F F F F O F F F O F F F, ×4, 11.43, +16.4
F F Fe Ni Fe Fe Ni Fe Ni Fe Ni F F F F F F O F F F F F F F F F Fe Fe Ni Ni Fe Ni Ni Fe Fe F F F O F F F F F F O F O F, ×4, 11.32, +17.9, left the framework
F F Ni Fe Ni Fe Fe Fe Ni Fe Fe F F F F F F F F F F O F O F F F Ni Ni Ni Fe Ni Fe Fe Ni Fe F F F O F F O F F F F F F F, ×4, 11.31, +14.6
F F Ni Ni Ni Fe Ni Fe Fe Fe Fe F F F F F F O F F F O F F F F F Ni Fe Ni Fe Ni Fe Fe Ni Fe F F F F F F F F F F O F O F, ×4, 11.39, +15.2
F F Ni Ni Ni Fe Ni Fe Fe Fe Fe F F F F F F O F F F F F F F F F Ni Fe Ni Ni Fe Fe Fe Ni Fe F F F F F F O F F F O F O F, ×4, 11.34, +16.7
F F Ni Ni Ni Fe Ni Fe Fe Fe Fe F F F O F F F F F F O F O F F F Ni Ni Fe Fe Ni Ni Fe Fe Fe F F F F F F F F F F O F F F, ×4, 11.42, +18.3
F F Ni Ni Ni Fe Fe Fe Fe Fe Fe F F F F F F F F F F O F O F F F Ni Ni Ni Fe Ni Fe Fe Ni Fe F F F O F F F F F F F F O F, ×4, 11.39, +14.7
F F Fe Ni Ni Ni Ni Fe Fe Fe Ni F F F F F F O F F F O F F F F F Ni Fe Fe Ni Fe Fe Fe Ni Fe F F F F F F F F F F O F O F, ×4, 11.36, +18.7
F F Ni Ni Ni Fe Ni Fe Fe Fe Fe F F F O F F F F F F F F O F F F Ni Ni Ni Fe Ni Fe Fe Fe Fe F F F F F F F F F F O F O F, ×4, 11.42, +14.8
F F Ni Ni Fe Fe Ni Fe Fe Fe Ni F F F F F F F F F F O F O F F F Ni Ni Fe Fe Ni Fe Fe Fe Ni F F F F F F F F F F O F O F, ×2, 11.46, +13.3
F F Ni Ni Ni Ni Ni Fe Fe Fe Fe F F F F F F O F F F F F F F F F Ni Fe Ni Ni Fe Fe Fe Fe Fe F F F F F F O F F F O F O F, ×4, 11.33, +16.5
F F Ni Ni Ni Fe Ni Fe Fe Fe Fe F F F O F F F F F F F F O F F F Ni Ni Ni Fe Fe Fe Fe Ni Fe F F F F F F F F F F O F O F, ×4, 11.39, +14.7
F F Ni Ni Ni Fe Ni Fe Fe Fe Fe F F F O F F F F F F O F O F F F Ni Ni Ni Fe Ni Fe Fe Fe Fe F F F F F F F F F F O F F F, ×4, 11.43, +17.2
F F Fe Ni Ni Fe Ni Ni Fe Fe Fe F F F O F F F F F F F F O F F F Ni Ni Ni Fe Ni Fe Fe Fe Fe F F F F F F F F F F O F O F, ×4, 11.42, +17.9
F F Fe Ni Ni Fe Ni Fe Fe Fe Fe F F F F F F F F F F O F O F F F Ni Ni Ni Ni Ni Fe Fe Fe Fe F F F F F F O F F F O F F F, ×4, 11.41, +16.3
F F Ni Ni Ni Fe Fe Fe Fe Fe Fe F F F F F F O F F F F F F F F F Ni Fe Ni Fe Fe Fe Ni Ni Ni F F F F F F O F F F O F O F, ×4, 11.33, +17.8
F F Fe Ni Ni Fe Ni Fe Fe Fe Fe F F F F F F F F F F O F O F F F Ni Ni Ni Fe Ni Fe Fe Fe Ni F F F F F F F F F F O F O F, ×4, 11.46, +11.5
F F Ni Ni Ni Fe Fe Fe Fe Fe Ni F F F F F F F F F F O F O F F F Ni Ni Ni Fe Ni Fe Fe Fe Fe F F F F F F F F F F O F O F, ×4, 11.44, +13.5
F F Ni Ni Ni Ni Ni Fe Fe Fe Fe F F F O F F F F F F F F O F F F Ni Ni Ni Fe Fe Fe Fe Fe Fe F F F F F F F F F F O F O F, ×4, 11.39, +15.7
F F Ni Ni Ni Fe Fe Ni Ni Fe Ni F F F O F F F F F F F F F F F F Fe Fe Ni Fe Fe Ni Fe Fe Fe F F F F F F O F F F O F O F, ×4, 11.30, +18.5, left the framework
F F Ni Ni Ni Fe Ni Fe Ni Fe Fe F F F F F F O F F F F F F F F F Ni Fe Fe Ni Fe Ni Fe Fe Fe F F F F F F O F F F O F O F, ×4, 11.33, +16.8
F F Ni Ni Ni Fe Ni Fe Ni Fe Fe F F F O F F F F F F F F O F F F Ni Ni Ni Fe Fe Fe Fe Fe Fe F F F F F F F F F F O F O F, ×4, 11.39, +16.7
F F Fe Ni Ni Fe Ni Fe Ni Fe Fe F F F F F F F F F F O F O F F F Ni Ni Ni Fe Ni Fe Fe Fe Fe F F F F F F F F F F O F O F, ×4, 11.46, +13.2
F F Ni Fe Fe Ni Fe Fe Fe Fe Fe F F F F F F O F F F O F O F F F Ni Ni Fe Fe Ni Ni Ni Ni Fe F F F F F F O F F F F F F F, ×4, 11.34, +18.2
F F Ni Ni Ni Ni Fe Fe Fe Fe Fe F F F F F F F F F F O F O F F F Fe Ni Fe Fe Ni Fe Fe Ni Ni F F F F F F F F F F O F O F, ×4, 11.44, +17.5
F F Ni Ni Ni Fe Ni Fe Fe Fe Fe F F F O F F F F F F F F O F F F Ni Ni Ni Fe Fe Fe Fe Fe Ni F F F F F F F F F F O F O F, ×4, 11.40, +15.0
F F Ni Ni Ni Fe Ni Fe Fe Fe Ni F F F F F F O F F F O F F F F F Ni Fe Ni Fe Fe Fe Fe Ni Fe F F F F F F F F F F O F O F, ×4, 11.37, +16.0
F F Ni Ni Fe Fe Ni Fe Fe Ni Fe F F F F F F F F F F O F O F F F Ni Ni Ni Fe Ni Fe Fe Fe Fe F F F F F F F F F F O F O F, ×4, 11.46, +11.1
F F Ni Ni Ni Fe Fe Fe Fe Fe Fe F F F F F F F F F F O F O F F F Ni Ni Ni Fe Ni Fe Fe Fe Ni F F F F F F F F F F O F O F, ×4, 11.44, +13.8
F F Fe Ni Ni Fe Ni Fe Fe Ni Fe F F F F F F F F F F O F O F F F Ni Ni Ni Fe Ni Fe Fe Fe Fe F F F O F F F F F F F F O F, ×4, 11.42, +17.3
F F Ni Ni Ni Fe Fe Fe Fe Fe Fe F F F F F F F F F F O F O F F F Ni Ni Ni Fe Ni Fe Ni Fe Fe F F F F F F F F F F O F O F, ×4, 11.43, +15.4
F F Ni Ni Ni Fe Ni Fe Fe Fe Fe F F F F F F O F F F O F F F F F Fe Ni Fe Ni Ni Fe Ni Fe Fe F F F F F F F F F F O F O F, ×4, 11.41, +18.3
F F Ni Ni Ni Ni Ni Ni Ni Fe Fe F F F O F F F F F F F F F F F F Fe Fe Fe Ni Fe Fe Fe Fe Fe F F F O F F F F F F O F O F, ×4, 11.33, +18.7
F F Fe Fe Ni Fe Ni Fe Fe Fe Ni F F F F F F F F F F O F O F F F Ni Ni Fe Ni Ni Fe Fe Fe Ni F F F F F F F F F F O F O F, ×4, 11.44, +17.4
F F Ni Ni Ni Ni Ni Fe Fe Fe Fe F F F F F F F F F F O F O F F F Ni Fe Ni Fe Ni Fe Fe Fe Fe F F F F F F F F F F O F O F, ×4, 11.44, +13.5
F F Fe Ni Ni Ni Ni Fe Fe Fe Fe F F F F F F F F F F O F O F F F Fe Ni Ni Ni Ni Fe Fe Fe Fe F F F F F F O F F F O F F F, ×4, 11.41, +17.5
F F Ni Ni Ni Fe Ni Fe Fe Fe Fe F F F F F F F F F F O F O F F F Ni Ni Ni Ni Fe Fe Fe Fe Fe F F F F F F F F F F O F O F, ×4, 11.44, +13.6
F F Ni Ni Ni Ni Fe Fe Ni Fe Fe F F F F F F O F F F F F F F F F Ni Fe Ni Fe Fe Fe Fe Ni Fe F F F F F F O F F F O F O F, ×4, 11.33, +17.0

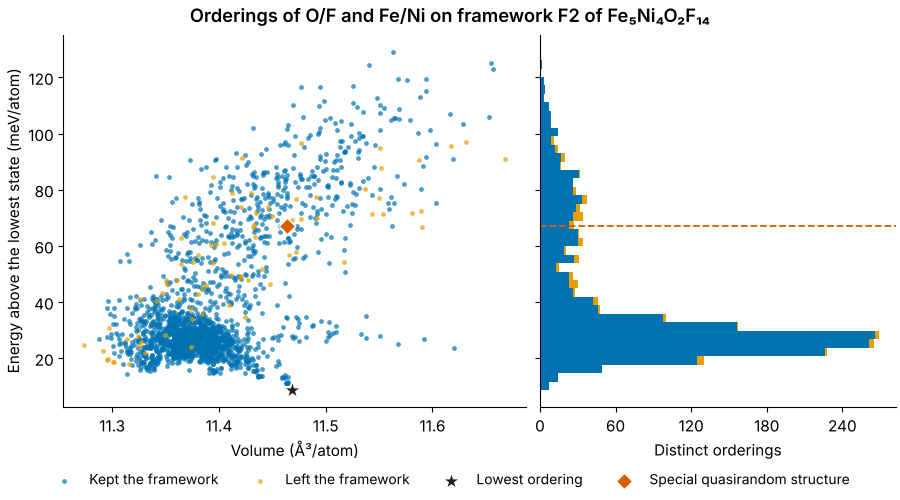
A sample of 1,861 orderings of O/F and Fe/Ni in the 50-atom cell of framework F2, weighted towards low energies, lies from +8.7 to +129.2 meV/atom once relaxed. The special quasirandom structure lies at +67.1. In 79 the atoms left the framework.
